# The vibrations of LiCrGaCuCl6

The nominal charges in LiCrGaCuCl6 are Li +1, Cr +3, Ga +1, Cu +1 and Cl -1. These are the harmonic vibrations of its low states, in a learned interatomic potential.

## S1, at 0.0 meV/atom

Harmonic phonons, in a supercell of 60 atoms: the mean frequency is 5.23 THz and the highest 11.41 THz.
At Γ, in THz: 0.00 0.00 0.00 0.66 0.86 1.09 1.27 1.29 1.40 2.03 2.12 2.32 2.45 2.60 2.66 2.87 3.10 3.14 3.30 3.37 3.43 3.53 3.63 3.77 3.89 4.10 4.29 4.38 4.52 4.71 4.80 5.19 5.46 5.66 5.79 5.88 5.97 6.13 6.26 6.61 6.84 7.15 7.23 7.31 7.46 7.73 8.03 8.12 8.34 8.65 9.04 9.28 9.34 9.56 9.70 9.71 9.91 10.12 10.43 11.35
This small supercell only interpolates most wave vectors, so imaginary modes in it are weak evidence of instability. They came out at q = (0, 0.5, 0.5), 0.89i THz; q = (0, 0.5, 0), 0.86i THz; q = (0, 0.333, -0.333), 0.77i THz; q = (0, 0.333, 0), 0.76i THz.
On the mesh, 0.4% of the modes came out below 0.3i THz. Imaginary modes count as real in what follows.
The zero-point energy is 32.5 meV/atom. The vibrational free energy is -28.1 meV/atom at 300 K and -347.9 at 900 K, with entropies of 4.31 and 7.51 k per atom.

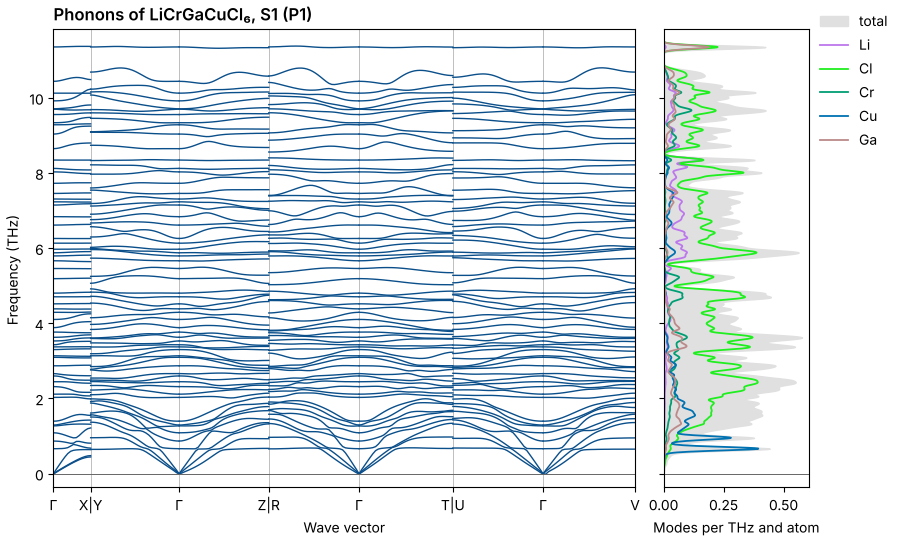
The phonon dispersion of S1, the lowest state, and its density of states by element, from finite displacements in a supercell of 640 atoms in the learned potential, with no splitting of longitudinal and transverse optical modes at Γ. No branch is imaginary. The search's smaller supercell had given 0.89i THz at q = (0, 0.5, 0.5), which this one doesn't bear out. The top tenth of the frequency range, which ends near 11.4 THz, is 53% Cl and 29% Ga by kinetic energy, and the lowest 15% of the modes are 40% Cl and 40% Cu.

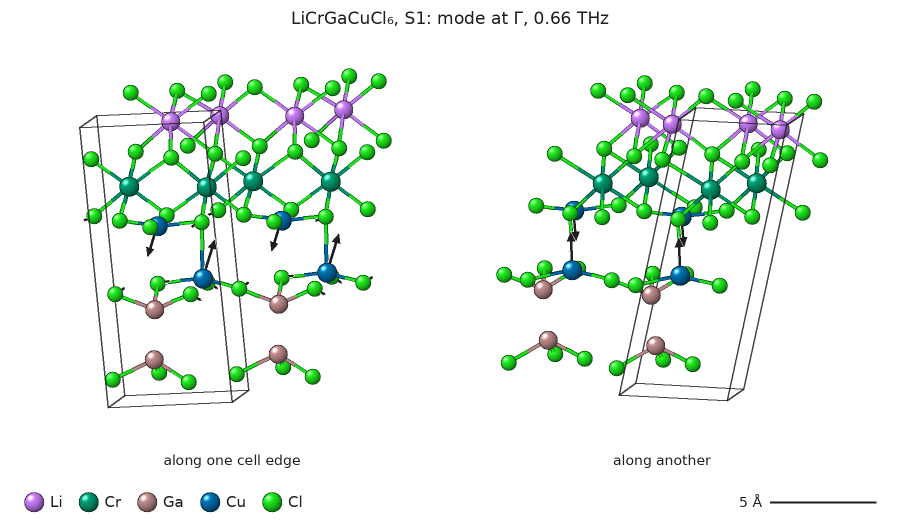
The lowest optical mode at Γ, in S1: 0.66 THz (22 cm⁻¹). By kinetic energy it is 93% Cu. The arrows give the atoms' displacements, much enlarged and seen along two edges of the cell. Those under 15% of the largest are left out.

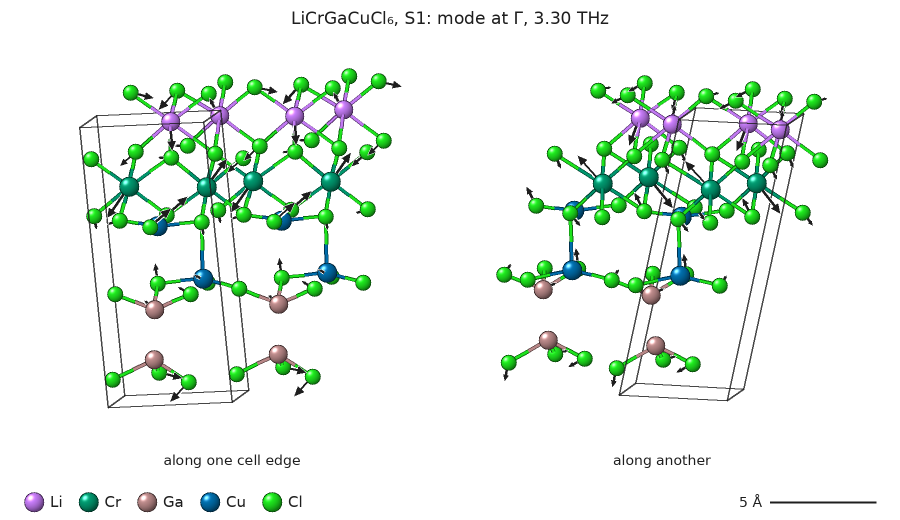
The mode at Γ in which Cr carries most of the motion, in S1: 3.30 THz (110 cm⁻¹). By kinetic energy it is 56% Cr and 39% Cl. The arrows give the atoms' displacements, much enlarged and seen along two edges of the cell. Those under 15% of the largest are left out.

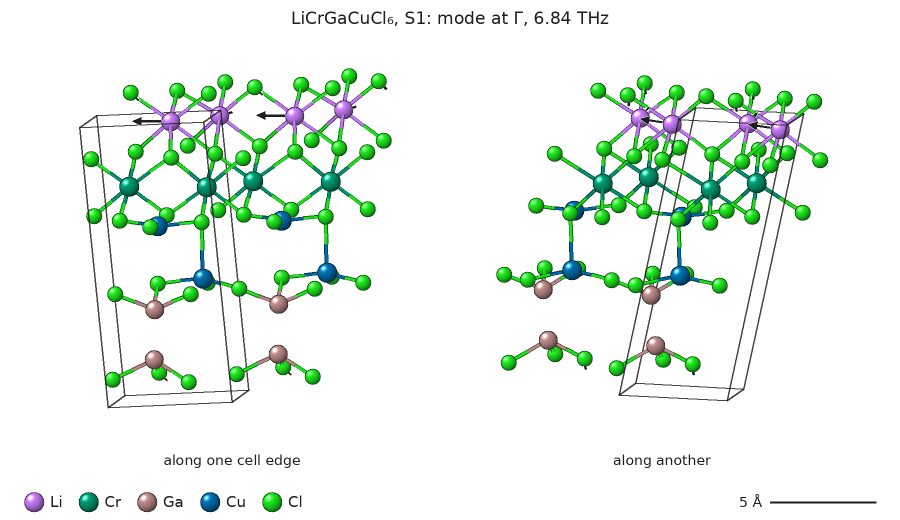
The mode at Γ in which Li carries most of the motion, in S1: 6.84 THz (228 cm⁻¹). By kinetic energy it is 71% Li and 27% Cl. The arrows give the atoms' displacements, much enlarged and seen along two edges of the cell. Those under 15% of the largest are left out.

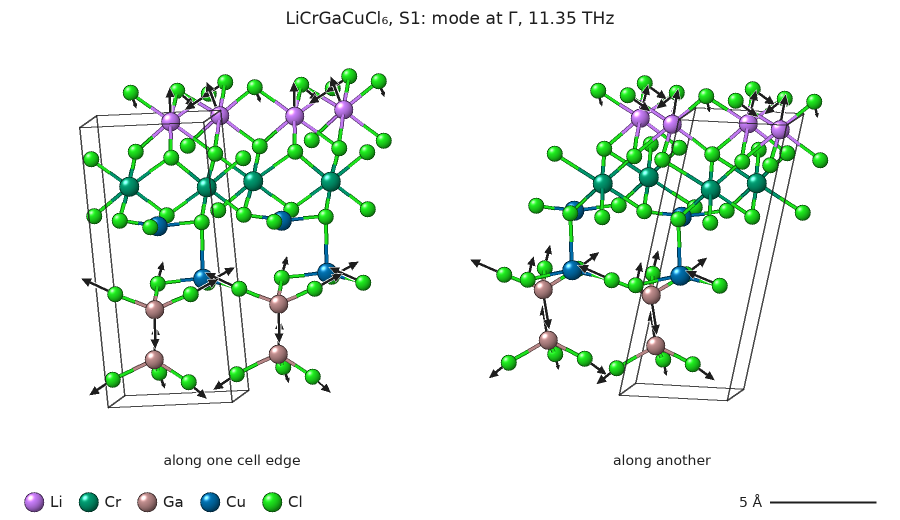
The highest mode at Γ, in S1: 11.35 THz (379 cm⁻¹). By kinetic energy it is 52% Cl and 44% Ga. The arrows give the atoms' displacements, much enlarged and seen along two edges of the cell. Those under 15% of the largest are left out.

## S2, at +0.6 meV/atom

Harmonic phonons, in a supercell of 60 atoms: the mean frequency is 5.25 THz and the highest 11.44 THz.
At Γ, in THz: 0.00 0.00 0.00 0.69 1.01 1.09 1.21 1.34 1.68 1.96 2.03 2.13 2.39 2.50 2.65 2.73 3.07 3.13 3.26 3.33 3.38 3.56 3.64 3.76 3.90 4.09 4.28 4.37 4.51 4.69 4.78 5.15 5.49 5.80 5.93 5.97 6.07 6.16 6.38 6.96 6.99 7.19 7.28 7.38 7.52 7.84 8.04 8.10 8.44 8.75 9.02 9.26 9.36 9.54 9.67 9.84 9.87 10.01 10.39 11.40
This small supercell only interpolates most wave vectors, so imaginary modes in it are weak evidence of instability. They came out at q = (0, 0.5, 0), 1.29i THz; q = (0, 0.5, 0.5), 1.27i THz; q = (0, 0.333, 0), 1.08i THz; q = (0, 0.333, -0.333), 1.07i THz.
On the mesh, 0.5% of the modes came out below 0.3i THz. Imaginary modes count as real in what follows.
The zero-point energy is 32.6 meV/atom. The vibrational free energy is -26.9 meV/atom at 300 K and -344.2 at 900 K, with entropies of 4.27 and 7.46 k per atom.

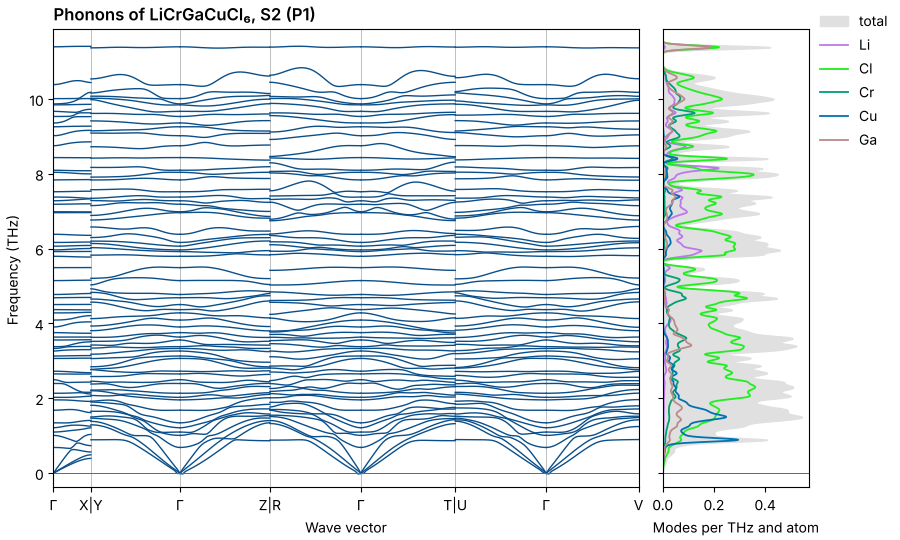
The phonon dispersion of S2, at +0.6 meV/atom, and its density of states by element, from finite displacements in a supercell of 640 atoms in the learned potential, with no splitting of longitudinal and transverse optical modes at Γ. No branch is imaginary by more than 0.1i THz. The search's smaller supercell had given 1.29i THz at q = (0, 0.5, 0), which this one doesn't bear out. The top tenth of the frequency range, which ends near 11.4 THz, is 54% Cl and 32% Ga by kinetic energy, and the lowest 15% of the modes are 41% Cl and 38% Cu.

## S4, at +0.7 meV/atom

Harmonic phonons, in a supercell of 60 atoms: the mean frequency is 5.26 THz and the highest 11.45 THz.
At Γ, in THz: 0.00 0.00 0.00 0.71 0.99 1.17 1.22 1.34 1.67 1.91 2.07 2.16 2.35 2.56 2.60 2.83 3.04 3.10 3.26 3.38 3.48 3.57 3.60 3.67 3.97 4.11 4.31 4.35 4.50 4.64 4.91 5.05 5.41 5.64 5.96 6.00 6.11 6.15 6.29 6.82 7.11 7.18 7.38 7.50 7.58 7.74 8.03 8.15 8.49 8.91 9.09 9.22 9.38 9.64 9.68 9.75 10.00 10.02 10.43 11.39
This small supercell only interpolates most wave vectors, so imaginary modes in it are weak evidence of instability. They came out at q = (0, 0.5, 0.5), 1.13i THz; q = (0, 0.5, 0), 1.13i THz; q = (0, 0.333, -0.333), 0.95i THz; q = (0, 0.333, 0), 0.95i THz.
On the mesh, 0.6% of the modes came out below 0.3i THz. Imaginary modes count as real in what follows.
The zero-point energy is 32.7 meV/atom. The vibrational free energy is -26.9 meV/atom at 300 K and -344.2 at 900 K, with entropies of 4.27 and 7.46 k per atom.

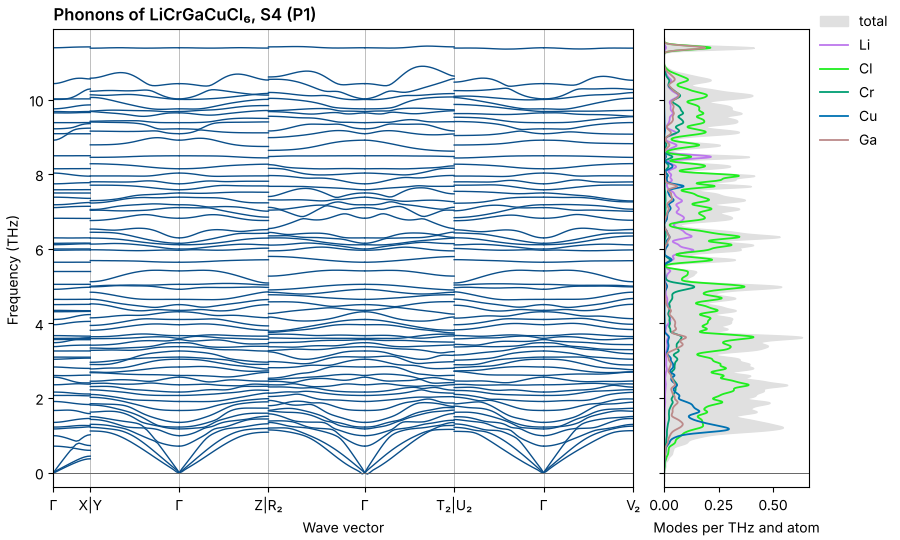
The phonon dispersion of S4, at +0.7 meV/atom, and its density of states by element, from finite displacements in a supercell of 640 atoms in the learned potential, with no splitting of longitudinal and transverse optical modes at Γ. No branch is imaginary by more than 0.1i THz. The search's smaller supercell had given 1.13i THz at q = (0, 0.5, 0.5), which this one doesn't bear out. The top tenth of the frequency range, which ends near 11.4 THz, is 52% Cl and 32% Ga by kinetic energy, and the lowest 15% of the modes are 42% Cl and 38% Cu.
